# Bound pairs of defects: LiLaYGe3Se9Cl, polymorph F1

The nominal charges in LiLaYGe3Se9Cl are Li +1, La +3, Y +3, Ge +4, Se -2 and Cl -1.

Defects of opposite charge attract, and two antisites that undo each other can sit side by side. So the cheapest neutral exchanges or pairs of vacancies were put in one cell and relaxed, the first on its chosen site and the second on the nearest site of its kind. A vacancy near its own interstitial wasn't tried. Such a pair may heal, but where it doesn't it can be much cheaper than the two apart. Such a cell is neutral, but its dipole still meets its images. That is taken away as for two point charges, of the size that the two have when apart, in the static permittivity, and half of it joins the error bar, taken at their nominal charges if those are larger.

The supercell of 64 atoms, the settings of VASP's r²SCAN+rVV10, the formation energy and the crystal's chemical potentials are those of the native point defects. There the perfect cell's energy was −975.3983 eV, and HSE06's band edges gave E_v = 0.750 eV and a gap of 1.23 eV.

## The La-on-Y antisite with the Y-on-La antisite

The two sites are 4.80 Å apart in the perfect crystal. VASP printed this energy after each step of the relaxation, in eV, and then these last iterations.

```
   1 F= -.97462365E+03 E0= -.97462365E+03  d E =-.162698E-51
   1 F= -.97480850E+03 E0= -.97480850E+03  d E =-.974808E+03
   2 F= -.97508667E+03 E0= -.97508667E+03  d E =-.975087E+03
   3 F= -.97503907E+03 E0= -.97503907E+03  d E =-.975039E+03
   4 F= -.97514497E+03 E0= -.97514497E+03  d E =-.975145E+03
   5 F= -.97513323E+03 E0= -.97513323E+03  d E =-.975133E+03
   6 F= -.97515511E+03 E0= -.97515511E+03  d E =-.975155E+03
   7 F= -.97514834E+03 E0= -.97514834E+03  d E =-.975148E+03
   8 F= -.97515953E+03 E0= -.97515953E+03  d E =-.975160E+03
   9 F= -.97515827E+03 E0= -.97515827E+03  d E =-.975158E+03
  10 F= -.97516166E+03 E0= -.97516166E+03  d E =-.975162E+03
   1 F= -.97516149E+03 E0= -.97516149E+03  d E =-.196319E-46

       N       E                     dE             d eps       ncg     rms          rms(c)
...
DAV:   3    -0.975159133298E+03    0.54694E-01   -0.18131E-01   512   0.107E+00    0.441E-01
DAV:   4    -0.975161119462E+03   -0.19862E-02   -0.10542E-01   600   0.680E-01    0.406E-01
DAV:   5    -0.975161447859E+03   -0.32840E-03   -0.10244E-02   664   0.252E-01    0.367E-01
DAV:   6    -0.975161248731E+03    0.19913E-03   -0.23029E-03   584   0.107E-01    0.170E-01
DAV:   7    -0.975161408579E+03   -0.15985E-03   -0.21952E-03   584   0.116E-01    0.683E-02
DAV:   8    -0.975161488323E+03   -0.79744E-04   -0.38627E-04   288   0.732E-02
   1 F= -.97516149E+03 E0= -.97516149E+03  d E =-.196319E-46

  free  energy   TOTEN  =      -975.16148832 eV
  energy  without entropy=     -975.16148832  energy(sigma->0) =     -975.16148832
```

With the other k-point the same atoms gave this.

```
   1 F= -.97469138E+03 E0= -.97469138E+03  d E =-.307109E-53
```

Among the native defects, the two relaxed states gave these values.

| State | E_defect − E_perfect (eV) | Far atoms' constant (V) | E_corr (eV) | E_f against the pure elements, at E_F = 0 (eV) |
|---|---|---|---|---|
| La-on-Y antisite at 0 | −9.817 | 0.000 | 0.000 | −0.32 |
| Y-on-La antisite at 0 | 9.808 | 0.000 | 0.000 | 0.31 |

The pair's cell lies −975.1615 − (−975.3983) = 0.237 eV from the perfect one, and its largest force ended at 0.033 eV/Å. The relaxation and the second sampling of k took 23 min of wall time on 16 CPU cores. Far apart the two are cheapest at charges 0 and 0, where they cost (−9.817) + (0.000) + (9.808) + (0.000) = −0.009 eV, counting each one's difference and its correction. Their binding energy is −0.009 − (0.237) = −0.25 ± 0.01 eV, where a positive value means that they attract. The error bar covers the k-points, the corrections and the three relaxations, and leaves out strain between images and the functional. An exchange adds and removes nothing, so the pair costs 0.24 eV under any conditions.

## The Cl vacancy with the Li vacancy

The two sites are 2.27 Å apart in the perfect crystal. VASP printed this energy after each step of the relaxation, in eV, and then these last iterations.

```
   1 F= -.96254466E+03 E0= -.96254466E+03  d E =-.180672E-15
   1 F= -.96280056E+03 E0= -.96280056E+03  d E =-.962801E+03
   2 F= -.96292828E+03 E0= -.96292828E+03  d E =-.962928E+03
   3 F= -.96297699E+03 E0= -.96297699E+03  d E =-.962977E+03
   4 F= -.96302315E+03 E0= -.96302315E+03  d E =-.963023E+03
   5 F= -.96302828E+03 E0= -.96302828E+03  d E =-.963028E+03
   6 F= -.96304073E+03 E0= -.96304073E+03  d E =-.963041E+03
   7 F= -.96303706E+03 E0= -.96303706E+03  d E =-.963037E+03
   8 F= -.96304492E+03 E0= -.96304492E+03  d E =-.963045E+03
   9 F= -.96304123E+03 E0= -.96304123E+03  d E =-.963041E+03
  10 F= -.96304857E+03 E0= -.96304857E+03  d E =-.963049E+03
  11 F= -.96304541E+03 E0= -.96304541E+03  d E =-.963045E+03
  12 F= -.96305013E+03 E0= -.96305013E+03  d E =-.963050E+03
  13 F= -.96304979E+03 E0= -.96304979E+03  d E =-.963050E+03
  14 F= -.96305129E+03 E0= -.96305129E+03  d E =-.963051E+03
  15 F= -.96305135E+03 E0= -.96305135E+03  d E =-.963051E+03
  16 F= -.96305262E+03 E0= -.96305262E+03  d E =-.963053E+03
   1 F= -.96305179E+03 E0= -.96305179E+03  d E =-.327872E-22

       N       E                     dE             d eps       ncg     rms          rms(c)
...
DAV:   4    -0.963051449076E+03   -0.49621E-02   -0.21308E-01   568   0.920E-01    0.568E-01
DAV:   5    -0.963052851622E+03   -0.14025E-02   -0.24612E-02   632   0.390E-01    0.593E-01
DAV:   6    -0.963052337478E+03    0.51414E-03   -0.33139E-03   736   0.144E-01    0.340E-01
DAV:   7    -0.963051722890E+03    0.61459E-03   -0.75305E-03   528   0.211E-01    0.106E-01
DAV:   8    -0.963051823322E+03   -0.10043E-03   -0.21516E-03   552   0.132E-01    0.166E-01
DAV:   9    -0.963051787749E+03    0.35573E-04   -0.21122E-04   248   0.459E-02
   1 F= -.96305179E+03 E0= -.96305179E+03  d E =-.327872E-22

  free  energy   TOTEN  =      -963.05178775 eV
  energy  without entropy=     -963.05178775  energy(sigma->0) =     -963.05178775
```

With the other k-point the same atoms gave this.

```
   1 F= -.96256000E+03 E0= -.96256000E+03  d E =-.163436E-17
```

Among the native defects, the two relaxed states gave these values.

| State | E_defect − E_perfect (eV) | Far atoms' constant (V) | E_corr (eV) | E_f against the pure elements, at E_F = 0 (eV) |
|---|---|---|---|---|
| Cl vacancy at +1 | 6.532 | 0.053 | 0.110 | 1.44 |
| Li vacancy at −1 | 6.523 | 0.001 | 0.164 | 3.62 |

The pair's cell lies −963.0518 − (−975.3983) = 12.346 eV from the perfect one, and its largest force ended at 0.076 eV/Å. The relaxation and the second sampling of k took 34 min of wall time on 16 CPU cores. Far apart the two are cheapest at charges +1 and −1, where they cost (6.532) + (0.110) + (6.523) + (0.164) = 13.328 eV, counting each one's difference and its correction. Two such point charges attract by 0.684 eV among their images and by 0.677 eV alone, so +0.007 eV is added to the pair's cell. Their binding energy is 13.328 − (12.353) = 0.97 ± 0.05 eV, where a positive value means that they attract. The error bar covers the k-points, the corrections and the three relaxations, and leaves out strain between images and the functional. With the removed atoms returned to their reservoirs, the pair costs 0.20 eV when Cl-rich and 0.20 eV when Cl-poor.

## The Li-on-Y antisite with the Y-on-Li antisite

The two sites are 7.18 Å apart in the perfect crystal. VASP printed this energy after each step of the relaxation, in eV, and then these last iterations.

```
   1 F= -.96972035E+03 E0= -.96972035E+03  d E =-.351444E-30
   1 F= -.97137337E+03 E0= -.97137337E+03  d E =-.971373E+03
   2 F= -.97199393E+03 E0= -.97199393E+03  d E =-.971994E+03
   3 F= -.97237825E+03 E0= -.97237825E+03  d E =-.972378E+03
   4 F= -.97267859E+03 E0= -.97267859E+03  d E =-.972679E+03
   5 F= -.97284355E+03 E0= -.97284355E+03  d E =-.972844E+03
   6 F= -.97297594E+03 E0= -.97297594E+03  d E =-.972976E+03
   7 F= -.97310349E+03 E0= -.97310349E+03  d E =-.973103E+03
   8 F= -.97329830E+03 E0= -.97329830E+03  d E =-.973298E+03
   9 F= -.97349843E+03 E0= -.97349843E+03  d E =-.973498E+03
  10 F= -.97364475E+03 E0= -.97364475E+03  d E =-.973645E+03
  11 F= -.97373739E+03 E0= -.97373739E+03  d E =-.973737E+03
  12 F= -.97376827E+03 E0= -.97376827E+03  d E =-.973768E+03
  13 F= -.97385203E+03 E0= -.97385203E+03  d E =-.973852E+03
  14 F= -.97390213E+03 E0= -.97390213E+03  d E =-.973902E+03
  15 F= -.97394032E+03 E0= -.97394032E+03  d E =-.973940E+03
  16 F= -.97396736E+03 E0= -.97396736E+03  d E =-.973967E+03
  17 F= -.97399459E+03 E0= -.97399459E+03  d E =-.973995E+03
  18 F= -.97403364E+03 E0= -.97403364E+03  d E =-.974034E+03
  19 F= -.97408124E+03 E0= -.97408124E+03  d E =-.974081E+03
  20 F= -.97413557E+03 E0= -.97413557E+03  d E =-.974136E+03
  21 F= -.97419962E+03 E0= -.97419962E+03  d E =-.974200E+03
  22 F= -.97421629E+03 E0= -.97421629E+03  d E =-.974216E+03
  23 F= -.97425222E+03 E0= -.97425222E+03  d E =-.974252E+03
  24 F= -.97429701E+03 E0= -.97429701E+03  d E =-.974297E+03
  25 F= -.97433030E+03 E0= -.97433030E+03  d E =-.974330E+03
  26 F= -.97434740E+03 E0= -.97434740E+03  d E =-.974347E+03
  27 F= -.97435990E+03 E0= -.97435990E+03  d E =-.974360E+03
  28 F= -.97437252E+03 E0= -.97437252E+03  d E =-.974373E+03
  29 F= -.97438470E+03 E0= -.97438470E+03  d E =-.974385E+03
  30 F= -.97439499E+03 E0= -.97439499E+03  d E =-.974395E+03
  31 F= -.97440361E+03 E0= -.97440361E+03  d E =-.974404E+03
  32 F= -.97441600E+03 E0= -.97441600E+03  d E =-.974416E+03
  33 F= -.97443255E+03 E0= -.97443255E+03  d E =-.974433E+03
  34 F= -.97444867E+03 E0= -.97444867E+03  d E =-.974449E+03
  35 F= -.97446236E+03 E0= -.97446236E+03  d E =-.974462E+03
  36 F= -.97447526E+03 E0= -.97447526E+03  d E =-.974475E+03
  37 F= -.97449098E+03 E0= -.97449098E+03  d E =-.974491E+03
  38 F= -.97449917E+03 E0= -.97449917E+03  d E =-.974499E+03
  39 F= -.97450821E+03 E0= -.97450821E+03  d E =-.974508E+03
  40 F= -.97451663E+03 E0= -.97451663E+03  d E =-.974517E+03
  41 F= -.97452246E+03 E0= -.97452246E+03  d E =-.974522E+03
  42 F= -.97452720E+03 E0= -.97452720E+03  d E =-.974527E+03
  43 F= -.97452860E+03 E0= -.97452860E+03  d E =-.974529E+03
  44 F= -.97453007E+03 E0= -.97453007E+03  d E =-.974530E+03
   1 F= -.97453068E+03 E0= -.97453068E+03  d E =-.208421E-27

       N       E                     dE             d eps       ncg     rms          rms(c)
...
DAV:   2    -0.974589236221E+03    0.11375E+00   -0.62649E-01   592   0.247E+00    0.133E+00
DAV:   3    -0.974529713768E+03    0.59522E-01   -0.18493E-01   544   0.114E+00    0.444E-01
DAV:   4    -0.974530170537E+03   -0.45677E-03   -0.85658E-02   600   0.670E-01    0.387E-01
DAV:   5    -0.974530603011E+03   -0.43247E-03   -0.93043E-03   664   0.318E-01    0.292E-01
DAV:   6    -0.974530554920E+03    0.48091E-04   -0.19578E-03   608   0.118E-01    0.130E-01
DAV:   7    -0.974530677084E+03   -0.12216E-03   -0.86139E-04   472   0.923E-02
   1 F= -.97453068E+03 E0= -.97453068E+03  d E =-.208421E-27

  free  energy   TOTEN  =      -974.53067708 eV
  energy  without entropy=     -974.53067708  energy(sigma->0) =     -974.53067708
```

With the other k-point the same atoms gave this.

```
   1 F= -.97406268E+03 E0= -.97406268E+03  d E =-.130624E-15
```

Among the native defects, the two relaxed states gave these values.

| State | E_defect − E_perfect (eV) | Far atoms' constant (V) | E_corr (eV) | E_f against the pure elements, at E_F = 0 (eV) |
|---|---|---|---|---|
| Li-on-Y antisite at −2 | 24.515 | −0.012 | 0.628 | 5.92 |
| Y-on-Li antisite at +2 | −24.267 | 0.011 | 0.628 | −4.42 |

The pair's cell lies −974.5307 − (−975.3983) = 0.868 eV from the perfect one, and its largest force ended at 0.039 eV/Å. The relaxation and the second sampling of k took 47 min of wall time on 16 CPU cores. Far apart the two are cheapest at charges −2 and +2, where they cost (24.515) + (0.628) + (−24.267) + (0.628) = 1.505 eV, counting each one's difference and its correction. Two such point charges attract by 1.187 eV among their images and by 0.803 eV alone, so +0.385 eV is added to the pair's cell. Their binding energy is 1.505 − (1.252) = 0.25 ± 0.25 eV, where a positive value means that they attract. The error bar covers the k-points, the corrections and the three relaxations, and leaves out strain between images and the functional. An exchange adds and removes nothing, so the pair costs 1.25 eV under any conditions.

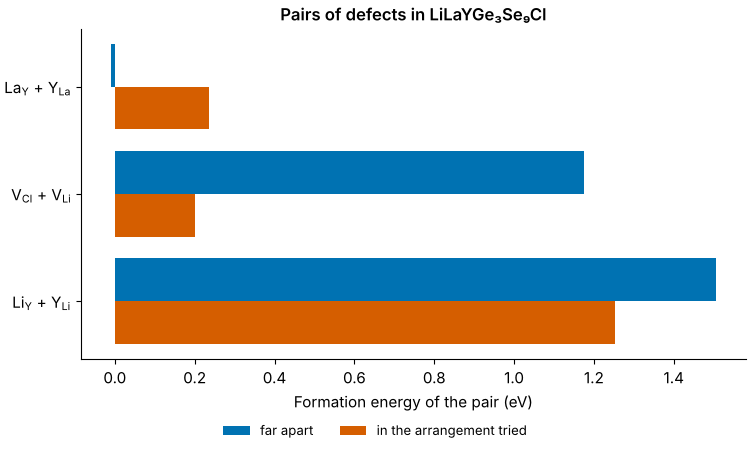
Each neutral pair's formation energy with its two defects far apart, and with the second on the nearest site of its kind to the first one's chosen site, which needn't be the closest pair in the crystal. The difference is their binding energy. A subscript is the site.

One arrangement of each pair was tried: the first defect on its chosen site, and the second on the nearest to that, which needn't be its own best. Another may bind more strongly.
